# Charges and bonding: SrLi2ThO4, polymorph F1

The nominal charges in SrLi2ThO4 are Sr +2, Li +1, Th +4 and O -2.

Values are for ordering F1-1 (P-1) alone. It stands for 100% of this polymorph's weight at 300 K, which includes any orderings that have no DFT of their own.

Bader's analysis divides space at the surfaces across which the electron density has no gradient, so that each nucleus has a basin. The basins were found in the density of all electrons, rebuilt from the projector-augmented waves, with the weights of Yu and Trinkle in critic2. The smooth valence density was then added up in them, since a grid can't resolve the cusps at the nuclei.

The cell has 16 atoms, and these vectors in Å, which fix the axes x, y and z and all fractional coordinates: a₁ = (5.8087, 0.0006, 0.0159); a₂ = (-1.1827, 5.7181, 0.0617); a₃ = (-0.0407, -0.4808, 6.1897). The density is that of r²SCAN+rVV10 in VASP at 600 eV, on a 4×4×4 mesh of k-points, and is tabulated on a grid of 100×100×108 points.

```
       N       E                     dE             d eps       ncg     rms          rms(c)
DAV:   1    -0.297436874610E+03   -0.29744E+03   -0.55796E+00  7780   0.140E+01    0.180E+01
DAV:   2    -0.297207699361E+03    0.22918E+00   -0.12138E+00  8072   0.781E+00    0.915E+00
DAV:   3    -0.297202270489E+03    0.54289E-02   -0.13843E-01  7400   0.194E+00    0.240E+00
DAV:   4    -0.297202865004E+03   -0.59451E-03   -0.25215E-02  8484   0.101E+00    0.136E+00
DAV:   5    -0.297203212241E+03   -0.34724E-03   -0.25146E-03  8464   0.323E-01    0.201E-01
DAV:   6    -0.297203153312E+03    0.58929E-04   -0.66498E-04  7800   0.175E-01    0.800E-02
DAV:   7    -0.297203151932E+03    0.13799E-05   -0.12010E-04  8088   0.689E-02    0.290E-02
DAV:   8    -0.297203147751E+03    0.41816E-05   -0.89411E-06  4752   0.378E-02
   1 F= -.29720315E+03 E0= -.29720315E+03  d E =-.361349E-28
```

This is critic2's table, with the atoms in order of atomic number. Volumes are in bohr³, each of 0.14818 Å³. The last column has the valence electrons in each basin, and the columns cp, ncp and mult, which label the sites, aren't used. Nor are Pop and Lap, the sums of the whole density and its Laplacian, which the cusps spoil.

```
* Integrated atomic properties
# Integrable properties 1 to 4
# Id   cp   ncp   Name  Z   mult     Volume            Pop             Lap          electrons
  1    1    1      Li   3   --   2.07913146E+01  2.12172105E+00  4.45324080E-02  2.12224668E+00
  2    2    1      Li   3   --   2.07913146E+01  2.12172105E+00  4.45324082E-02  2.12224668E+00
  3    3    2      Li   3   --   2.04959459E+01  2.12568947E+00  2.17313553E-01  2.12502750E+00
  4    4    2      Li   3   --   2.04959459E+01  2.12568947E+00  2.17313553E-01  2.12502750E+00
  5    5    3      O    8   --   1.00562233E+02  9.45497625E+00 -9.39520279E-01  7.46020464E+00
  6    6    4      O    8   --   1.00810520E+02  9.48617039E+00  1.10877388E-01  7.47999290E+00
  7    7    5      O    8   --   1.13944753E+02  9.57354936E+00  3.87971488E-02  7.54184823E+00
  8    8    6      O    8   --   1.05512934E+02  9.48556876E+00  7.36473241E-01  7.48251982E+00
  9    9    6      O    8   --   1.05512934E+02  9.48556876E+00  7.36473241E-01  7.48251982E+00
  10   10   5      O    8   --   1.13944753E+02  9.57354936E+00  3.87971482E-02  7.54184823E+00
  11   11   4      O    8   --   1.00810520E+02  9.48617039E+00  1.10877387E-01  7.47999290E+00
  12   12   3      O    8   --   1.00562233E+02  9.45497625E+00 -9.39520279E-01  7.46020464E+00
  13   13   7      Sr   38  --   1.12924881E+02  3.53851749E+01 -1.84316445E-01  8.43711161E+00
  14   14   7      Sr   38  --   1.12924881E+02  3.53851749E+01 -1.84316445E-01  8.43711161E+00
  15   15   8      Th   90  --   1.19272248E+02  8.92883400E+01 -2.41570140E-02  9.35104807E+00
  16   16   8      Th   90  --   1.19272248E+02  8.92883400E+01 -2.41570138E-02  9.35104807E+00
------------------------------------------------------------------------------------------------
  Sum                            1.38862966E+03  3.33842380E+02 -1.38455879E-11  1.03999999E+02
```

critic2 took 3.4 s, reading the grids included, with 16 threads (Intel(R) Xeon(R) Processor).

The basins hold 104.000 of the cell's 104 valence electrons, and fill 205.77 of its 205.77 Å³. An atom's charge is the valence count that the calculation gives it, less the electrons N in its basin. Its radius is that of a sphere of the basin's volume.

| Site | Atoms | Fractional position | Valence | N | Charge (e) | Volume (Å³) | Radius (Å) |
| --- | --- | --- | --- | --- | --- | --- | --- |
| Sr | 2 | 0.205 0.329 0.427 | 10 | 8.437 | +1.563 | 16.73 | 1.59 |
| Li1 | 2 | 0.623 0.095 0.364 | 3 | 2.122 | +0.878 | 3.08 | 0.90 |
| Li2 | 2 | 0.678 0.708 0.148 | 3 | 2.125 | +0.875 | 3.04 | 0.90 |
| Th | 2 | 0.203 0.802 0.063 | 12 | 9.351 | +2.649 | 17.67 | 1.62 |
| O1 | 2 | 0.916 0.508 0.211 | 6 | 7.460 | -1.460 | 14.90 | 1.53 |
| O2 | 2 | 0.085 0.000 0.769 | 6 | 7.480 | -1.480 | 14.94 | 1.53 |
| O3 | 2 | 0.568 0.248 0.639 | 6 | 7.542 | -1.542 | 16.88 | 1.59 |
| O4 | 2 | 0.437 0.196 0.120 | 6 | 7.482 | -1.482 | 15.64 | 1.55 |

For an error bar the charges were found again in r²SCAN with lighter settings: 500 eV, a 2×2×2 mesh, a grid of 80×90×90 points and no rVV10.

```
* Integrated atomic properties
# Integrable properties 1 to 4
# Id   cp   ncp   Name  Z   mult     Volume            Pop             Lap          electrons
  1    1    1      Li   3   --   2.08677423E+01  2.12211578E+00 -5.58982083E-02  2.12211635E+00
  2    2    1      Li   3   --   2.08677423E+01  2.12211578E+00 -5.58982083E-02  2.12211635E+00
  3    3    2      Li   3   --   2.05204358E+01  2.12424653E+00 -3.85268033E-02  2.12457203E+00
  4    4    2      Li   3   --   2.05204358E+01  2.12424653E+00 -3.85268033E-02  2.12457203E+00
  5    5    3      O    8   --   1.00671192E+02  9.47324844E+00  4.58311152E-01  7.46232060E+00
  6    6    4      O    8   --   1.00791587E+02  9.55820173E+00  9.10661488E-02  7.48178943E+00
  7    7    5      O    8   --   1.13767448E+02  9.48653441E+00  3.33721256E-02  7.54180423E+00
  8    8    6      O    8   --   1.05427556E+02  9.52388321E+00 -5.35887422E-01  7.48371764E+00
  9    9    6      O    8   --   1.05427556E+02  9.52388321E+00 -5.35887422E-01  7.48371764E+00
  10   10   5      O    8   --   1.13767448E+02  9.48653441E+00  3.33721256E-02  7.54180423E+00
  11   11   4      O    8   --   1.00791587E+02  9.55820173E+00  9.10661489E-02  7.48178943E+00
  12   12   3      O    8   --   1.00671192E+02  9.47324844E+00  4.58311152E-01  7.46232060E+00
  13   13   7      Sr   38  --   1.12997422E+02  3.48039329E+01 -6.50911165E-02  8.43619034E+00
  14   14   7      Sr   38  --   1.12997422E+02  3.48039329E+01 -6.50911165E-02  8.43619034E+00
  15   15   8      Th   90  --   1.19271445E+02  8.64489804E+01  1.12654123E-01  9.34748820E+00
  16   16   8      Th   90  --   1.19271445E+02  8.64489804E+01  1.12654123E-01  9.34748820E+00
------------------------------------------------------------------------------------------------
  Sum                            1.38862966E+03  3.27082287E+02  1.33473094E-11  1.03999998E+02
```

critic2 took 0.9 s, reading the grids included, with 16 threads (AMD EPYC).

Then they were found with those settings in the hybrid HSE06.

```
       N       E                     dE             d eps       ncg     rms          rms(c)
DAV:   1    -0.149448790212E+03   -0.14945E+03   -0.26728E+00  1324   0.950E+00    0.707E+00
DAV:   2    -0.149494548822E+03   -0.45759E-01   -0.29684E-01  1650   0.325E+00    0.108E+01
DAV:   3    -0.149489603488E+03    0.49453E-02   -0.20008E-02  1886   0.661E-01    0.890E+00
DAV:   4    -0.149484608651E+03    0.49948E-02   -0.23274E-03  1498   0.286E-01    0.675E+00
DAV:   5    -0.149482050888E+03    0.25578E-02   -0.17864E-03  1280   0.184E-01    0.506E+00
DAV:   6    -0.149480924145E+03    0.11267E-02   -0.12760E-03  1208   0.137E-01    0.382E+00
DAV:   7    -0.149480461112E+03    0.46303E-03   -0.79148E-04  1114   0.123E-01    0.287E+00
DAV:   8    -0.149480275089E+03    0.18602E-03   -0.38994E-04  1016   0.110E-01    0.217E+00
DAV:   9    -0.149480201456E+03    0.73633E-04   -0.25216E-04   910   0.115E-01    0.163E+00
DAV:  10    -0.149480179865E+03    0.21591E-04   -0.22236E-04   860   0.955E-02    0.123E+00
DAV:  11    -0.149480179290E+03    0.57557E-06   -0.17230E-04   822   0.968E-02    0.927E-01
DAV:  12    -0.149480188447E+03   -0.91572E-05   -0.14924E-04   764   0.781E-02    0.698E-01
DAV:  13    -0.149480199990E+03   -0.11543E-04   -0.12082E-04   732   0.766E-02    0.524E-01
DAV:  14    -0.149480211105E+03   -0.11115E-04   -0.98497E-05   714   0.618E-02
   1 F= -.14948021E+03 E0= -.14948021E+03  d E =-.185625E-12
```

```
* Integrated atomic properties
# Integrable properties 1 to 4
# Id   cp   ncp   Name  Z   mult     Volume            Pop             Lap          electrons
  1    1    1      Li   3   --   2.10798571E+01  2.12682188E+00 -5.56834786E-02  2.12673106E+00
  2    2    1      Li   3   --   2.10798574E+01  2.12682175E+00 -5.56833246E-02  2.12673085E+00
  3    3    2      Li   3   --   2.07104938E+01  2.12886382E+00 -2.41335831E-02  2.12909313E+00
  4    4    2      Li   3   --   2.07104948E+01  2.12886382E+00 -2.41329664E-02  2.12909329E+00
  5    5    3      O    8   --   1.00950186E+02  9.49017008E+00  4.03474491E-01  7.47923528E+00
  6    6    4      O    8   --   1.01016348E+02  9.57382346E+00  1.08169090E-01  7.49731677E+00
  7    7    5      O    8   --   1.13858553E+02  9.49672484E+00  4.37914757E-02  7.55172696E+00
  8    8    6      O    8   --   1.05627372E+02  9.53990836E+00 -4.53456202E-01  7.49951046E+00
  9    9    6      O    8   --   1.05627353E+02  9.53990755E+00 -4.53443404E-01  7.49951000E+00
  10   10   5      O    8   --   1.13858550E+02  9.49672478E+00  4.37907887E-02  7.55172707E+00
  11   11   4      O    8   --   1.01016345E+02  9.57382390E+00  1.08171747E-01  7.49731710E+00
  12   12   3      O    8   --   1.00950196E+02  9.49017020E+00  4.03492131E-01  7.47923565E+00
  13   13   7      Sr   38  --   1.12721691E+02  3.47914676E+01 -6.25617760E-02  8.42405534E+00
  14   14   7      Sr   38  --   1.12721695E+02  3.47914667E+01 -6.25622182E-02  8.42405576E+00
  15   15   8      Th   90  --   1.18350330E+02  8.63934288E+01  4.03817171E-02  9.29232916E+00
  16   16   8      Th   90  --   1.18350336E+02  8.63934354E+01  4.03855130E-02  9.29232975E+00
------------------------------------------------------------------------------------------------
  Sum                            1.38862966E+03  3.27082423E+02 -2.37018738E-13  1.03999998E+02
```

The error bar is the root of the sum of the squares of the two changes in each element's mean. It covers the settings and the choice between these two functionals, and not the choice of how to divide space.

| Element | First run (e) | Lighter settings (e) | HSE06 (e) | ± |
| --- | --- | --- | --- | --- |
| Sr | +1.563 | +1.564 | +1.576 | 0.012 |
| Li | +0.876 | +0.877 | +0.872 | 0.005 |
| Th | +2.649 | +2.652 | +2.708 | 0.055 |
| O | -1.491 | -1.492 | -1.507 | 0.015 |

Hirshfeld's rule divides space otherwise. It shares the density at each point among the atoms in proportion to their free, neutral densities, and usually gives smaller charges. Here it was applied to the smooth valence density of the first run.

```
* Integrated atomic properties
# Integrable properties 1 to 4
# Id   cp   ncp   Name  Z   mult     Volume            Pop             Lap          electrons
  1    1    1      Li   3   --   5.42214491E+01  2.83818951E+00  1.57851127E+00  2.80709038E+00
  2    2    1      Li   3   --   5.42214491E+01  2.83818951E+00  1.57851127E+00  2.80709038E+00
  3    3    2      Li   3   --   5.22833850E+01  2.83977982E+00  1.51246276E+00  2.80212388E+00
  4    4    2      Li   3   --   5.22833850E+01  2.83977982E+00  1.51246276E+00  2.80212388E+00
  5    5    3      O    8   --   5.42051931E+01  8.35097576E+00 -3.07154983E+00  6.35492075E+00
  6    6    4      O    8   --   5.45349586E+01  8.36169528E+00 -3.06207317E+00  6.35639989E+00
  7    7    5      O    8   --   5.81378681E+01  8.43263582E+00 -2.93575590E+00  6.40498290E+00
  8    8    6      O    8   --   5.51526673E+01  8.35655506E+00 -3.04065283E+00  6.35482654E+00
  9    9    6      O    8   --   5.51526673E+01  8.35655506E+00 -3.04065283E+00  6.35482654E+00
  10   10   5      O    8   --   5.81378681E+01  8.43263582E+00 -2.93575590E+00  6.40498290E+00
  11   11   4      O    8   --   5.45349586E+01  8.36169528E+00 -3.06207317E+00  6.35639989E+00
  12   12   3      O    8   --   5.42051931E+01  8.35097576E+00 -3.07154983E+00  6.35492075E+00
  13   13   7      Sr   38  --   1.68169783E+02  3.64608692E+01  3.07668182E+00  9.52441664E+00
  14   14   7      Sr   38  --   1.68169783E+02  3.64608692E+01  3.07668182E+00  9.52441664E+00
  15   15   8      Th   90  --   1.97609524E+02  9.12804897E+01  5.94237589E+00  1.13952385E+01
  16   16   8      Th   90  --   1.97609524E+02  9.12804897E+01  5.94237589E+00  1.13952385E+01
------------------------------------------------------------------------------------------------
  Sum                            1.38862966E+03  3.33842380E+02 -2.41389131E-11  1.03999999E+02
```

critic2 took 18.4 s, reading the grids included, with 16 threads (Intel(R) Xeon(R) Processor).

| Element | Valence | Mean N | Hirshfeld charge (e) | Bader charge (e) |
| --- | --- | --- | --- | --- |
| Sr | 10 | 9.524 | +0.476 | +1.563 |
| Li | 3 | 2.805 | +0.195 | +0.876 |
| Th | 12 | 11.395 | +0.605 | +2.649 |
| O | 6 | 6.368 | -0.368 | -1.491 |

The nominal charges are oxidation states that were assumed with the composition, and not calculated, so they need not be this structure's. Against them the mean Bader charges are Sr +1.56 for +2 (78%), Li +0.88 for +1 (88%), Th +2.65 for +4 (66%) and O -1.49 for -2 (75%).

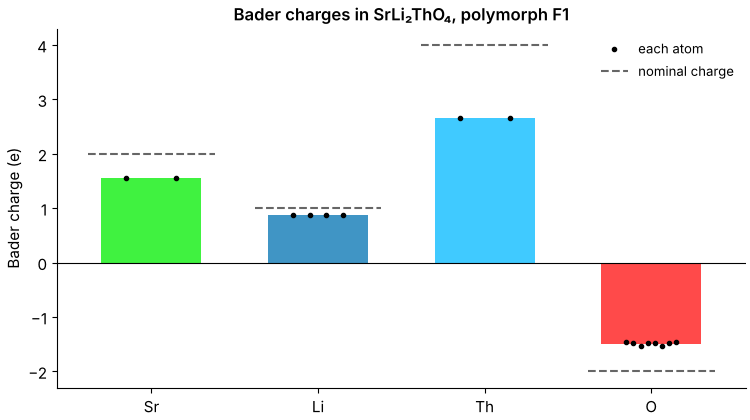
The Bader charge of each atom (dots) and each element's mean (bars), with the assumed nominal charges (dashed).

Neighbours are pairs with no third atom in the sphere that they span, and within 1.2 times either atom's nearest distance, with each distance scaled by the two covalent radii. A contact with under a fifth of the density of the densest one between the same elements is left out, as is one whose line dips twice. Along each pair's straight line the density of all electrons was interpolated, and its least value found. That lies close to the bond critical point of an unbent bond. It is low where closed shells touch, and higher where electrons are shared. Its place divides the distance into two radii.

| Pair | Distance (Å) | In the cell | Least density (e/Å³) | First radius (Å) | Second radius (Å) |
| --- | --- | --- | --- | --- | --- |
| Th–O3 | 2.342 | 2 | 0.550 | 1.29 | 1.05 |
| Th–O1 | 2.372 | 2 | 0.518 | 1.30 | 1.07 |
| Th–O4 | 2.384 | 2 | 0.506 | 1.31 | 1.07 |
| Th–O2 | 2.392 | 2 | 0.496 | 1.32 | 1.08 |
| Th–O1 | 2.398 | 2 | 0.487 | 1.32 | 1.08 |
| Th–O2 | 2.424 | 2 | 0.458 | 1.33 | 1.09 |
| Th–O4 | 2.430 | 2 | 0.462 | 1.34 | 1.09 |
| Sr–O4 | 2.511 | 2 | 0.246 | 1.31 | 1.21 |
| Sr–O2 | 2.524 | 2 | 0.239 | 1.31 | 1.21 |
| Sr–O1 | 2.538 | 2 | 0.235 | 1.32 | 1.22 |
| Sr–O1 | 2.566 | 2 | 0.220 | 1.33 | 1.23 |
| Sr–O3 | 2.616 | 2 | 0.198 | 1.36 | 1.26 |
| Sr–O3 | 2.618 | 2 | 0.202 | 1.36 | 1.26 |
| Li1–O3 | 1.934 | 2 | 0.218 | 0.72 | 1.22 |
| Li2–O4 | 1.946 | 2 | 0.213 | 0.72 | 1.23 |
| Li2–O3 | 1.991 | 2 | 0.194 | 0.74 | 1.25 |
| Li2–O2 | 2.002 | 2 | 0.186 | 0.74 | 1.26 |
| Li1–O2 | 2.044 | 2 | 0.168 | 0.76 | 1.29 |
| Li1–Th | 2.900 | 2 | 0.079 | 0.96 | 1.94 |
| Li2–Th | 2.970 | 2 | 0.095 | 0.92 | 2.05 |
| Li2–Th | 3.042 | 2 | 0.083 | 0.94 | 2.10 |
| Li1–Li1 | 2.396 | 1 | 0.077 | 1.20 | 1.20 |
| Li1–Li2 | 2.628 | 2 | 0.081 | 0.97 | 1.66 |
| Sr–Li2 | 2.756 | 2 | 0.056 | 1.74 | 1.02 |
| Sr–Li1 | 3.035 | 2 | 0.063 | 1.88 | 1.15 |
| Sr–Li1 | 3.192 | 2 | 0.047 | 1.92 | 1.28 |
| Sr–Sr | 3.492 | 1 | 0.049 | 1.75 | 1.75 |
| Sr–Sr | 3.683 | 1 | 0.041 | 1.84 | 1.84 |

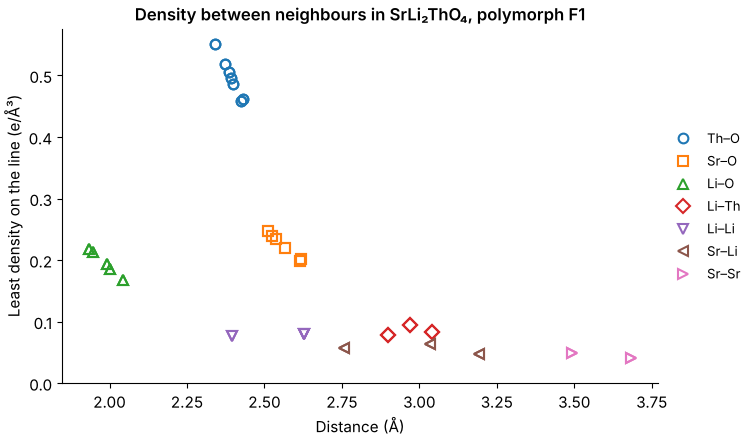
The least electron density on the straight line between each pair of neighbours, against their distance.

This is the density in e/Å³ along the densest contact of each pair of elements, against the share of the way from the first atom to the second.

| Share | Th–O, 2.34 Å | Sr–O, 2.51 Å | Li–O, 1.93 Å | Li–Th, 2.97 Å | Li–Li, 2.63 Å | Sr–Li, 3.04 Å | Sr–Sr, 3.49 Å |
| --- | --- | --- | --- | --- | --- | --- | --- |
| 0.15 | 45.1 | 16.4 | 4.19 | 0.939 | 1.51 | 6.92 | 4.41 |
| 0.20 | 18.4 | 4.94 | 1.63 | 0.272 | 0.46 | 3.11 | 2.24 |
| 0.25 | 6.96 | 2.89 | 0.688 | 0.121 | 0.17 | 1.73 | 1.06 |
| 0.30 | 3.31 | 1.78 | 0.339 | 0.0955 | 0.0955 | 0.869 | 0.451 |
| 0.35 | 1.95 | 1.02 | 0.228 | 0.0976 | 0.0812 | 0.412 | 0.191 |
| 0.40 | 1.24 | 0.574 | 0.227 | 0.107 | 0.0814 | 0.199 | 0.0912 |
| 0.45 | 0.824 | 0.342 | 0.288 | 0.125 | 0.0842 | 0.111 | 0.0568 |
| 0.50 | 0.61 | 0.253 | 0.401 | 0.163 | 0.0861 | 0.0774 | 0.0487 |
| 0.55 | 0.55 | 0.262 | 0.585 | 0.249 | 0.0862 | 0.0665 | 0.0568 |
| 0.60 | 0.626 | 0.357 | 0.881 | 0.434 | 0.0849 | 0.0636 | 0.0912 |
| 0.65 | 0.861 | 0.561 | 1.36 | 0.806 | 0.0855 | 0.0638 | 0.191 |
| 0.70 | 1.34 | 0.958 | 2.09 | 1.5 | 0.0997 | 0.0687 | 0.451 |
| 0.75 | 2.17 | 1.69 | 3.2 | 2.81 | 0.172 | 0.0958 | 1.06 |
| 0.80 | 3.55 | 2.98 | 4.73 | 6.62 | 0.458 | 0.234 | 2.24 |
| 0.85 | 5.55 | 5 | 6.66 | 22.1 | 1.5 | 0.85 | 4.41 |

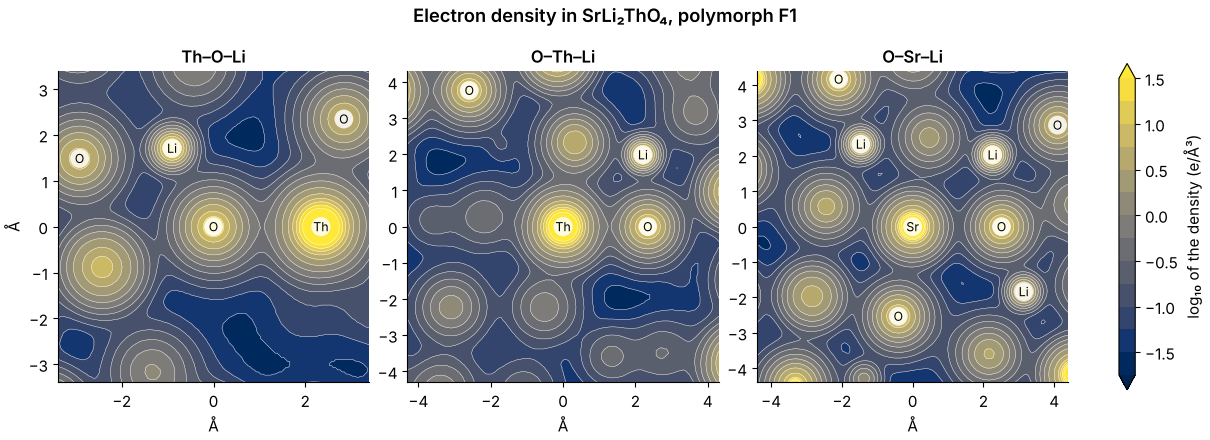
The density of all electrons in planes through Th–O–Li, O–Th–Li and O–Sr–Li, with contours a quarter of a decade apart. Atoms within 0.35 Å of a plane are labelled.

The electron localisation function, ELF, is near 1 where electrons pair, 0.5 in a uniform gas, and near 0 between closed shells. It was found from the smooth valence orbitals on a grid of 36×36×40 points, so it is only qualitative near a nucleus, and means nothing inside the cores. These are its values along the same lines.

| Share | Th–O | Sr–O | Li–O | Li–Th | Li–Li | Sr–Li | Sr–Sr |
| --- | --- | --- | --- | --- | --- | --- | --- |
| 0.25 | 0.82 | 0.88 | 0.58 | 0.01 | 0.03 | 0.88 | 0.85 |
| 0.30 | 0.83 | 0.87 | 0.11 | 0.03 | 0.01 | 0.81 | 0.67 |
| 0.35 | 0.80 | 0.80 | 0.00 | 0.04 | 0.02 | 0.56 | 0.28 |
| 0.40 | 0.68 | 0.54 | 0.07 | 0.06 | 0.04 | 0.21 | 0.06 |
| 0.45 | 0.47 | 0.21 | 0.30 | 0.06 | 0.05 | 0.06 | 0.02 |
| 0.50 | 0.28 | 0.09 | 0.59 | 0.08 | 0.05 | 0.03 | 0.02 |
| 0.55 | 0.25 | 0.13 | 0.75 | 0.16 | 0.05 | 0.03 | 0.02 |
| 0.60 | 0.38 | 0.38 | 0.81 | 0.39 | 0.04 | 0.03 | 0.06 |
| 0.65 | 0.61 | 0.67 | 0.83 | 0.67 | 0.02 | 0.03 | 0.28 |
| 0.70 | 0.78 | 0.81 | 0.84 | 0.82 | 0.01 | 0.02 | 0.67 |
| 0.75 | 0.83 | 0.85 | 0.81 | 0.86 | 0.04 | 0.00 | 0.85 |

| Pair | Mean ELF where the density is least |
| --- | --- |
| Th–O | 0.23 |
| Sr–O | 0.08 |
| Li–O | 0.03 |
| Li–Th | 0.03 |
| Li–Li | 0.03 |
| Sr–Li | 0.03 |
| Sr–Sr | 0.02 |

Its maxima above 0.6 that lie over 0.45 Å from every nucleus mark bonding pairs, lone pairs, or the closed outer shell of an anion or a cation. One this close to a heavy atom can lie inside its core. In a void with almost no density the function is unreliable. Those over 0.5 Å beyond the nearest atom's covalent radius aren't listed. This is the highest beside each site.

| Nearest site | ELF | Fractional position | Distance (Å) | Next nearest | Its distance (Å) |
| --- | --- | --- | --- | --- | --- |
| Th | 0.91 | 0.250 0.694 0.075 | 0.74 | O3 | 2.04 |
| Sr | 0.89 | 0.778 0.639 0.675 | 0.68 | O4 | 2.11 |
| O3 | 0.85 | 0.472 0.750 0.450 | 0.60 | Li1 | 1.59 |
| O4 | 0.85 | 0.583 0.750 0.800 | 0.59 | Li1 | 1.96 |
| O1 | 0.85 | 0.889 0.472 0.300 | 0.61 | Sr | 2.13 |
| O2 | 0.84 | 0.833 0.917 0.225 | 0.61 | Li2 | 1.42 |

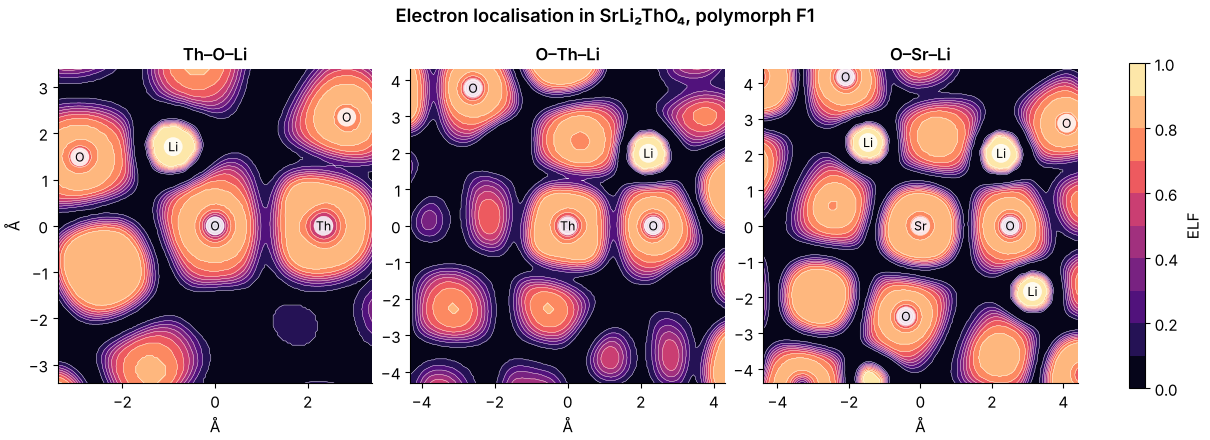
The electron localisation function of the valence electrons in planes through Th–O–Li, O–Th–Li and O–Sr–Li. Atoms within 0.35 Å of a plane are labelled, and values inside their cores mean nothing. Any specks or ragged edges where the density is low are numerical noise.

VASP averages an electron's electrostatic energy in the smooth density over a small sphere round each nucleus. Between atoms of one element, a lower energy tends to bind the core electrons more tightly. It isn't a core level, which also feels exchange and correlation, and the true shape of the atom's own shells inside its sphere. So calculated core levels can split by more or less. These are VASP's values in eV, with the atoms in order of atomic number.

```
 average (electrostatic) potential at core
       1 -39.3482       2 -39.3482       3 -39.2707       4 -39.2707       5-118.0700
       6-118.1463       7-117.9726       8-118.0805       9-118.0805      10-117.9726
      11-118.1463      12-118.0700      13 -59.4299      14 -59.4299      15 -64.8824
      16 -64.8824
```

| Site | Energy at the core (eV) | Below the element's mean (eV) | Madelung potential of the Bader charges (V) | Of the nominal charges (V) |
| --- | --- | --- | --- | --- |
| Sr | -59.430 | 0.00 | -15.33 | -20.39 |
| Li1 | -39.348 | +0.04 | -12.76 | -16.06 |
| Li2 | -39.271 | -0.04 | -12.66 | -15.51 |
| Th | -64.882 | 0.00 | -24.67 | -35.97 |
| O1 | -118.070 | 0.00 | +15.67 | +21.72 |
| O2 | -118.146 | +0.08 | +15.99 | +21.75 |
| O3 | -117.973 | -0.09 | +16.29 | +20.53 |
| O4 | -118.081 | +0.01 | +15.92 | +21.65 |

The Madelung potentials are Ewald sums over point charges at the other nuclei. A higher one binds electrons more tightly, but it leaves out the atom's own charge and the shapes of its neighbours, so it need not follow small shifts. Their energy, E = ½ Σ qV, is -12.93 eV per atom with the Bader charges and -24.22 with the nominal ones.
